# Polymorphs under pressure: MnSnOF6, polymorph S3

DFT here is VASP in r²SCAN+rVV10.

The nominal charges in MnSnOF6 are Mn +4, Sn +4, O -2 and F -1.

## The polymorphs of MnSnOF6 under pressure

Pressure favours the denser polymorph, since its free energy rises at a rate equal to its volume. All are counted from S3, which has the lowest free energy at 300 K among those calculated in DFT, though it need not have the lowest static energy. To first order, one that lies ΔF above it and differs in volume by ΔV overtakes it at P = −ΔF/ΔV, where one GPa times one Å³ is 6.2415 meV. The static energy ΔE gives a second estimate, without vibrations or the orderings' entropy.

No new runs are needed for this. A static energy is that of the polymorph's lowest state, as it was relaxed for the ranking in r²SCAN+rVV10 without a U and with spins started parallel, with no spin–orbit coupling, and a volume is the mean over its states by their shares at 300 K. The free energies are those of the polymorphs' ranking, which adds the learned potential's harmonic vibrations and the orderings' entropy to DFT's energies. A relaxation settles a volume only roughly, so a ΔV within a chosen 0.5%, here 0.07 Å³/atom, is taken to leave the crossing unresolved.

| polymorph | volume (Å³/atom) | ΔV (Å³/atom) | ΔF at 300 K (meV/atom) | static ΔE (meV/atom) | crossing at 300 K (GPa) | static crossing (GPa) |
| --- | --- | --- | --- | --- | --- | --- |
| S3 | 14.034 | 0.000 | 0.00 | 0.00 | — | — |
| S1 | 15.467 | +1.433 | +1.40 | +5.58 | none | none |
| S4 | 14.630 | +0.596 | +5.95 | +4.68 | none | none |
| S7 | 14.966 | +0.932 | +6.18 | +8.81 | none | none |
| S5 | 14.670 | +0.636 | +7.25 | +6.35 | none | none |
| S6 | 14.465 | +0.431 | +7.95 | +6.17 | none | none |
| S8 | 14.706 | +0.672 | +9.72 | +8.05 | none | none |
| S24 | 16.037 | +2.003 | +11.19 | +15.44 | none | none |
| S9 | 14.840 | +0.806 | +11.49 | +8.62 | none | none |
| S62 | 16.214 | +2.180 | +15.31 | +21.68 | none | none |
| S97 | 16.132 | +2.098 | +18.59 | +26.88 | none | none |

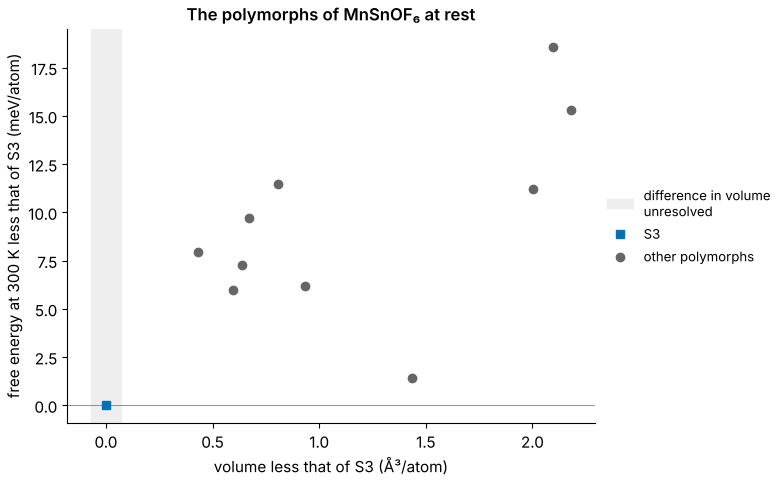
Each polymorph's free energy at 300 K against its static volume, both counted from those of S3. Pressure favours the points to the left.

First order neglects that two polymorphs may compress differently, so it holds only at a pressure that is small beside the bulk modulus. That of S3 is 39.2 GPa, and the order is followed to a fifth of it, 7.8 GPa. No polymorph that is more than 0.5% denser overtakes S3 at 300 K up to 7.8 GPa.

### How far to trust it

The thermal terms are the learned potential's and harmonic, which is poor for a polymorph with soft modes, and nothing here measures their error. The volumes are static ones at rest, so thermal expansion is left out. Only polymorphs that were calculated in DFT are compared, so a denser one that is high at rest would be missed, and so would decomposition into other compounds. The first-order comparison has no U, whose effect on that order wasn't calculated.
